# The statistical mechanics of Cs8Na8LiGaCuAgCl20 (part 2 of 2)

The nominal charges in Cs8Na8LiGaCuAgCl20 are Cs +1, Na +1, Li +1, Ga +1, Cu +1, Ag +1 and Cl -1. This works out the orderings within each of its polymorphs, which polymorph is lowest at each temperature, and whether it would split into other compounds. These energies come from a learned interatomic potential, not from DFT, and are for static structures at zero pressure. Heights are in meV per atom above the lowest state that the search found. A structure is given by its space group, its conventional cell in Å and degrees, and one atom of each site, with its Wyckoff position and fractional coordinates. Wave vectors and meshes refer to the primitive cell that was calculated, which isn't always the one printed. An atom's neighbours are those within 1.2 times the distance of its nearest, with each distance scaled by the two atoms' covalent radii, and any within the sum of those radii.

## Framework F4

At 900 K, kT = 0.07756 eV. For F4, the 10 largest terms g exp(−ΔE/kT), with ΔE in eV for the cell of 40 atoms above its lowest ordering, and g the number of arrangements that an ordering stands for:
1 × exp(−0.0000/0.07756) = 1
1 × exp(−0.0147/0.07756) = 0.8271
1 × exp(−0.0772/0.07756) = 0.3698
1 × exp(−0.0774/0.07756) = 0.3686
1 × exp(−0.1158/0.07756) = 0.2246
1 × exp(−0.1160/0.07756) = 0.2241
1 × exp(−0.1486/0.07756) = 0.1471
1 × exp(−0.1560/0.07756) = 0.1339
1 × exp(−0.1880/0.07756) = 0.08861
1 × exp(−0.1922/0.07756) = 0.08394
The other 14 orderings add 0.1512.
Z = 3.619, so F = −kT ln Z = -0.0997 eV for the cell, or -2.49 meV/atom. The mean ΔE is 0.0667 eV, so S = ln Z + ⟨ΔE⟩/kT = 1.286 + 0.861 = 2.147 k for the cell, against ln 24 = 3.178 k for a random arrangement.

For F4 against temperature: the mean energy and the free energy of the arrangements (meV/atom above the lowest state, without vibrations), their entropy and heat capacity (k per atom), the lowest ordering's share, and the Warren–Cowley parameters of nearest shared sites (Li-Cu, Li-Ga, Li-Ag, Cu-Ga, Cu-Ag, Ga-Ag), which are negative where unlike neighbours are commoner than by chance. Where the atoms' sizes differ much, that shell can miss the longer bonds, and since the parameters are normalised by the overall composition they can then pass their usual bounds. An ordering's symmetry copies count as arrangements here. A random arrangement's entropy is 0.079 k per atom.
100 K: E +53.0, F +52.9, S 0.011, C 0.010, lowest 85%, α -0.32 1.00 1.00 1.00 1.00 -1.11; 100% has left the framework
200 K: E +53.1, F +52.8, S 0.018, C 0.013, lowest 69%, α -0.46 0.98 0.99 0.98 0.99 -0.91; 99% has left the framework
300 K: E +53.3, F +52.6, S 0.025, C 0.022, lowest 59%, α -0.44 0.92 0.95 0.92 0.95 -0.73; 96% has left the framework
450 K: E +53.6, F +52.2, S 0.035, C 0.028, lowest 47%, α -0.29 0.80 0.85 0.81 0.86 -0.47; 88% has left the framework
600 K: E +54.0, F +51.7, S 0.043, C 0.028, lowest 39%, α -0.13 0.70 0.76 0.72 0.78 -0.26; 80% has left the framework
750 K: E +54.3, F +51.1, S 0.049, C 0.026, lowest 32%, α -0.01 0.64 0.69 0.66 0.72 -0.12; 73% has left the framework
900 K: E +54.6, F +50.5, S 0.054, C 0.024, lowest 28%, α 0.09 0.59 0.63 0.61 0.67 -0.01; 68% has left the framework
1050 K: E +54.9, F +49.8, S 0.057, C 0.023, lowest 24%, α 0.15 0.56 0.59 0.57 0.64 0.06; 63% has left the framework
1200 K: E +55.2, F +49.0, S 0.060, C 0.021, lowest 22%, α 0.21 0.53 0.56 0.55 0.61 0.12; 59% has left the framework
1500 K: E +55.7, F +47.4, S 0.065, C 0.019, lowest 18%, α 0.28 0.50 0.52 0.51 0.57 0.19; 53% has left the framework
1800 K: E +56.2, F +45.7, S 0.068, C 0.016, lowest 15%, α 0.32 0.48 0.49 0.48 0.55 0.24; 49% has left the framework

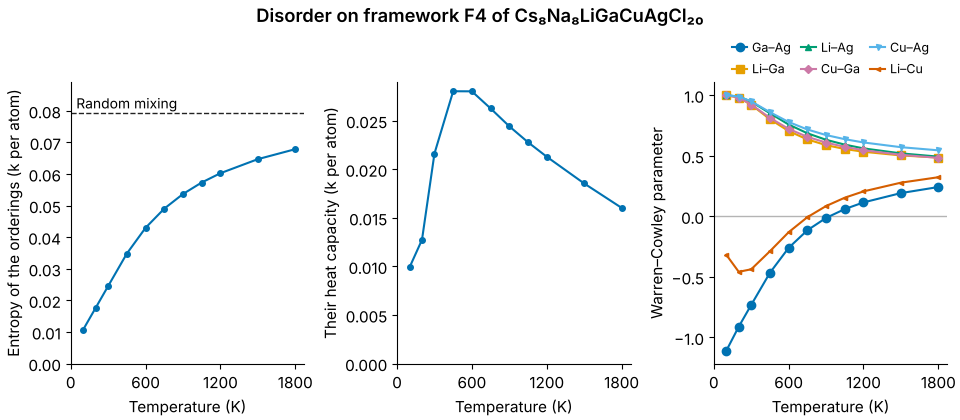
The orderings of framework F4 in equilibrium, without vibrations. Their entropy is 0.025 k per atom at 300 K and 0.054 at 900 K, against 0.079 for random mixing. A negative Warren–Cowley parameter means that unlike neighbours are commoner than by chance; up to 100% of the weight is on orderings that left the framework.

The lowest ordering of F4:
P1; a 4.290, b 10.802, c 26.479, α 92.8, β 94.2, γ 90.0
Cs 0.371 0.393 0.841
Cs 0.230 0.344 0.638
Cs 0.450 0.806 0.856
Cs 0.725 0.844 0.633
Cs 0.617 0.169 0.355
Cs 0.531 0.158 0.160
Cs 0.105 0.675 0.342
Cs 0.519 0.650 0.161
Na 0.948 0.371 0.034
Na 0.199 0.634 0.515
Na 0.451 0.641 0.978
Na 0.412 0.145 0.948
Na 0.687 0.397 0.491
Na 0.193 0.118 0.501
Na 0.670 0.873 0.465
Na 0.977 0.883 0.045
Li 0.057 0.376 0.247
Ga 0.879 0.617 0.754
Cu 0.121 0.939 0.236
Ag 0.827 0.093 0.787
Cl 0.449 0.898 0.984
Cl 0.784 0.283 0.735
Cl 0.900 0.285 0.930
Cl 0.017 0.903 0.148
Cl 0.973 0.625 0.046
Cl 0.702 0.552 0.573
Cl 0.592 0.861 0.269
Cl 0.570 0.454 0.284
Cl 0.184 0.879 0.539
Cl 0.070 0.154 0.259
Cl 0.323 0.630 0.694
Cl 0.017 0.407 0.162
Cl 0.453 0.236 0.044
Cl 0.963 0.613 0.905
Cl 0.167 0.319 0.444
Cl 0.360 0.092 0.842
Cl 0.906 0.857 0.758
Cl 0.156 0.966 0.415
Cl 0.659 0.630 0.443
Cl 0.713 0.192 0.554
Cs has 6 to 8 Cl at 3.15–3.98 Å; Na has 4 or 5 Cl at 2.60–3.04 Å; Li has 4 Cl at 2.28–2.50 Å; Ga has 3 Cl at 2.59–2.78 Å; Cu has 4 Cl at 2.32–2.64 Å; Ag has 4 Cl at 2.52–2.66 Å.
Volume 30.56 Å³/atom. Energy +53.0 meV/atom.

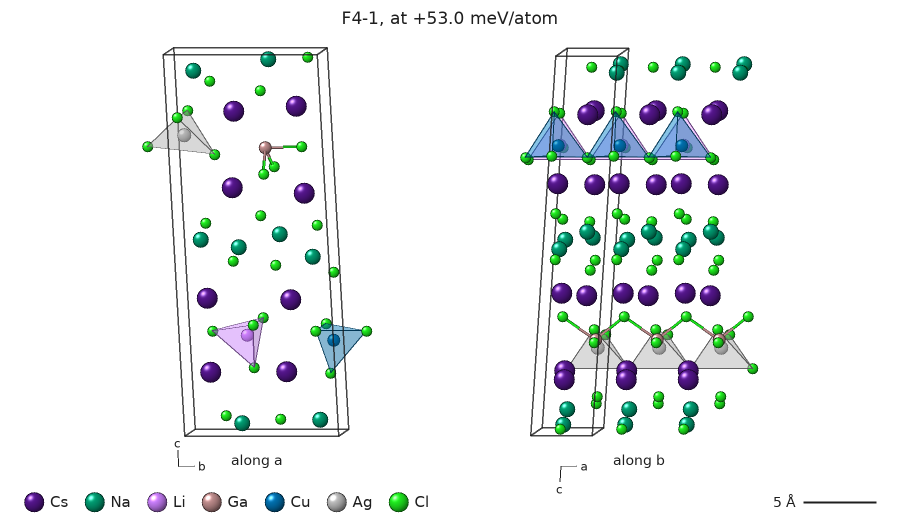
F4-1, at +53.0 meV/atom, seen along a (left) and along b (right), with its conventional cell outlined. Polyhedra are drawn round Li, Cu and Ag, and the bonds of Cs and Na are left out.

The special quasirandom structure of F4, relaxed:
P1; a 4.689, b 10.642, c 24.084, α 88.8, β 86.9, γ 89.4
Cs 0.547 0.732 0.141
Cs 0.510 0.699 0.334
Cs 0.602 0.214 0.162
Cs 0.539 0.299 0.356
Cs 0.502 0.817 0.637
Cs 0.448 0.732 0.834
Cs 0.000 0.292 0.657
Cs 0.481 0.295 0.859
Na 0.003 0.585 0.009
Na 0.032 0.353 0.494
Na 0.461 0.359 0.020
Na 0.535 0.862 0.983
Na 0.556 0.593 0.502
Na 0.035 0.856 0.500
Na 0.528 0.091 0.505
Na 0.990 0.086 0.988
Li 0.984 0.576 0.734
Ga 0.049 0.983 0.299
Cu 0.055 0.506 0.207
Ag 0.943 0.020 0.781
Cl 0.477 0.103 0.035
Cl 0.033 0.713 0.235
Cl 0.018 0.833 0.035
Cl 0.860 0.981 0.889
Cl 0.978 0.334 0.966
Cl 0.983 0.523 0.414
Cl 0.447 0.104 0.747
Cl 0.495 0.520 0.703
Cl 0.040 0.140 0.439
Cl 0.974 0.798 0.737
Cl 0.550 0.467 0.234
Cl 0.972 0.502 0.824
Cl 0.514 0.608 0.966
Cl 0.104 0.459 0.108
Cl 0.035 0.636 0.560
Cl 0.540 0.960 0.241
Cl 0.059 0.205 0.264
Cl 0.014 0.026 0.579
Cl 0.519 0.337 0.543
Cl 0.546 0.841 0.461
Cs has 6 to 8 Cl at 3.23–4.00 Å (uncounted ones from 3.95); Na has 4 to 6 Cl at 2.53–3.03 Å; Li has 4 Cl at 2.28–2.54 Å; Ga has 3 Cl at 2.49–2.85 Å; Cu has 4 Cl at 2.32–2.47 Å; Ag has 4 Cl at 2.61–2.65 Å.
Volume 30.00 Å³/atom. Energy +58.8 meV/atom.

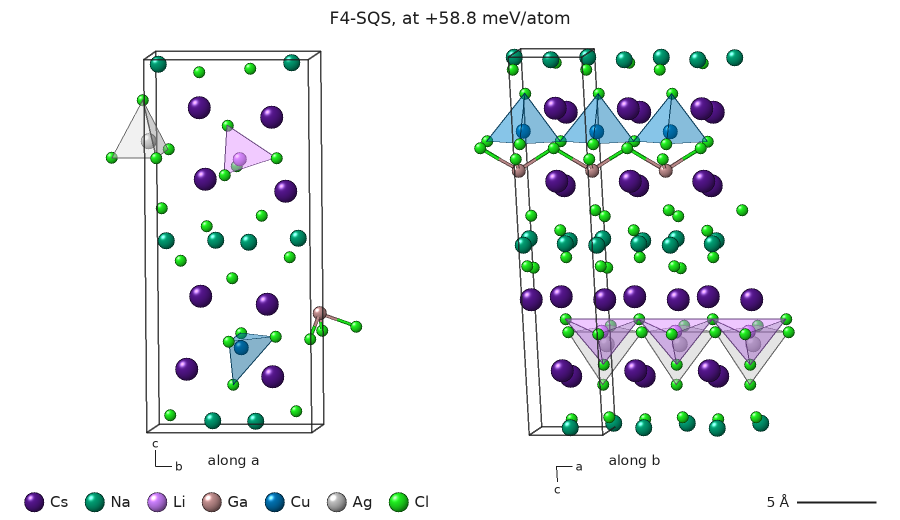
F4-SQS, at +58.8 meV/atom, seen along a (left) and along b (right), with its conventional cell outlined. Polyhedra are drawn round Li, Cu and Ag, and the bonds of Cs and Na are left out.

## Competing phases

874 phases of these elements were relaxed in the same potential. They are known or predicted structures, some with an element swapped. The lowest mixture of them with the composition Cs8Na8LiGaCuAgCl20, by shares of the atoms, with formation energies in eV per atom:
0.4000 of NaCl (Fm-3m), -2.0527
0.2500 of CsCl (Pm-3m), -2.2050
0.0250 of Cu (Fm-3m), 0.0000
0.0250 of Ag (Fm-3m), 0.0000
0.1500 of Cs2LiCl3 (C2/c), -2.1622
0.1500 of CsGaCl4 (Pnma), -1.7254
The mixture's formation energy is -1.9554 and that of the lowest state of Cs8Na8LiGaCuAgCl20 is -1.8816 eV per atom, so the crystal lies 73.8 meV/atom above the mixture at 0 K, without zero-point energy. At 0 K in this potential, Cs8Na8LiGaCuAgCl20 is unstable against decomposition into NaCl, CsCl, Cu, Ag, Cs2LiCl3 and CsGaCl4. A competing phase that the list lacks would raise that height.

Other phases, with the space group that each started in, its formation energy in eV per atom and its height in meV per atom above that mixture's plane, which isn't unique, as the mixture has fewer phases than elements:
GaCu5 (P-62m) -0.096, 0
GaCu18 (R-3) -0.029, +1
CsLiCl2 (C2/c) -2.139, +1
Ag (P63/mmc) 0.001, +2
GaCu7 (Fm-3m) -0.070, +2
Cs3Li2Cl5 (Imm2) -2.151, +2
GaCu4 (Pnma) -0.113, +3
GaCu19 (P4/mmm) -0.026, +3
GaCu11 (Cmmm) -0.045, +3
Cu (P63/mmc) 0.003, +3
CsLiCl2 (Cmcm) -2.137, +4
GaCu8 (I4/mmm) -0.060, +4
GaCu15 (P4/mmm) -0.032, +4
CsLiCl2 (P4/nmm) -2.136, +4
Cs3LiCl4 (C2/m) -2.169, +4
Ag (P63/mmc) 0.004, +4
GaCu3 (Pmmn) -0.138, +6
CsLi2Cl3 (Pbcn) -2.113, +7
Cs2LiCl3 (Cmcm) -2.155, +7
GaCu5 (Cmmm) -0.089, +7
Cu (P63/mmc) 0.008, +8
GaCu3 (P63/mmc) -0.136, +9
CsCl (Fm-3m) -2.195, +10
Ga2Cu13 (P-1) -0.065, +12
GaCu3 (I4/mmm) -0.132, +12
CsLi2Cl3 (Immm) -2.105, +14
Na5LiCl6 (C2/m) -2.041, +15
Cs3Na2Cl5 (Immm) -2.127, +17
Cs2Li3Cl5 (C2/m) -2.110, +18
Cs2Li3Cl5 (C2) -2.110, +18
Na4LiCl5 (C2/m) -2.040, +18
CuAg9 (P4/mmm) 0.018, +18
Cu19Ag (P-1) 0.018, +18
CuAg8 (I4/mmm) 0.020, +20
CuAg7 (P4/mmm) 0.023, +23
Na3LiCl4 (Cmmm) -2.036, +23
Cs2NaGaCl6 (Fm-3m) -1.864, +23
CuAg4 (P4/nmm) 0.023, +23
LiCl (Fm-3m) -2.053, +24
CsNa2Cl3 (Immm) -2.079, +24
CsGaCl3 (P-1) -1.688, +25
Ga3Cu8 (C2/m) -0.132, +25
Cu2Ag7 (I4/mmm) 0.026, +26
CuAg6 (I4/mmm) 0.026, +26
CsLi3Cl4 (Cmcm) -2.082, +26
Cu3Ag7 (P4/mmm) 0.027, +27
Ga4Cu15Ag (P4/mmm) -0.088, +27
Na3Li2Cl5 (Imm2) -2.035, +28
Na2LiCl3 (Immm) -2.033, +28
Na5Li3Cl8 (R-3m) -2.033, +28
LiCl (P63mc) -2.048, +29
CuAg3 (P4/nmm) 0.029, +29
CuAg2 (I4/mmm) 0.030, +30
CuAg5 (P4/mmm) 0.030, +30
Cu2Ag3 (P4/nmm) 0.030, +30
Ga2Cu7 (P-62m) -0.098, +31
Ga4Cu9 (P-43m) -0.147, +31
CuAg (P4/nmm) 0.031, +31
Cu9Ag (Pmmm) 0.031, +31
GaCu4 (P213) -0.083, +32
NaLi5Cl6 (C2/m) -2.040, +33
NaLi4Cl5 (C2/m) -2.039, +33
Cu2Ag5 (I4/mmm) 0.033, +33
Cu3Ag5 (P4/mmm) 0.034, +34
Cu4Ag5 (I4/mmm) 0.034, +34
Cu8Ag (I4/mmm) 0.034, +34
CsNa3Cl4 (Cmcm) -2.056, +34
Na3Li5Cl8 (R-3m) -2.033, +35
Cu3Ag2 (P4/nmm) 0.037, +37
Cu5Ag4 (I4/mmm) 0.037, +37
CsLi2Cl3 (P-4m2) -2.082, +37
Cu7Ag (Pmmm) 0.038, +38
Cu3Ag4 (I4/mmm) 0.038, +38
Cs2GaCl5 (I4mm) -1.807, +38
Ga3Cu7 (P-1) -0.135, +38
Cs2NaCl3 (Cmcm) -2.115, +39
Cu3Ag17 (P1) 0.039, +39
Cu4Ag (P4/nmm) 0.039, +39
Cu7Ag3 (P4/mmm) 0.039, +39
CsNaCl2 (P4/nmm) -2.089, +40
Cs3LiCl4 (Cmcm) -2.133, +40
Cu2Ag (I4/mmm) 0.040, +40
Cu7Ag2 (I4/mmm) 0.041, +41
Cu5Ag3 (P4/mmm) 0.041, +41
CsNaGa2Cl8 (R-3) -1.658, +42
LiCl (P63/mmc) -2.034, +42
Ga3Cu13 (Amm2) -0.065, +43
Cu3Ag (P4/nmm) 0.043, +43
NaLi2Cl3 (I4/mmm) -2.024, +45
Cs3Ga2Cl9 (R-3c) -1.748, +46
CsNa2Cl3 (Cmcm) -2.057, +46
Cs2Na3Cl5 (Immm) -2.066, +48
Cs4NaCl5 (R-3m) -2.127, +48
Cs5NaCl6 (C2/m) -2.130, +49
NaLi3Cl4 (Pmn21) -2.019, +51
GaAg8 (I4/mmm) -0.012, +52
Cs3LiCl4 (Amm2) -2.119, +54
NaLi2Cl3 (Pbcn) -2.014, +54
GaAg7 (Fm-3m) -0.015, +57
CsLiGa2Cl8 (R-3) -1.645, +59
Cs3NaCl4 (Amm2) -2.108, +59
Ga2Ag13 (P-1) -0.016, +61
NaLiCl2 (Cmcm) -2.002, +63
Ga5Cu13 (Pm) -0.095, +65
Na5AgCl6 (C2/m) -1.793, +67
GaCu2 (P-62m) -0.124, +69
NaCl (P63/mmc) -1.983, +69
Cs2CuCl3 (Pnma) -1.695, +73
GaAg5 (C2/m) -0.020, +76
Cs3GaCl6 (Fm-3m) -1.841, +76
NaLi3Cl4 (Cmcm) -1.993, +77
Na4AgCl5 (Immm) -1.743, +78
GaCu2 (Cmc21) -0.109, +84
Cs3Cu2Cl5 (Pnma) -1.597, +84
Li4CuCl5 (R3m) -1.753, +87
Ga2Ag7 (P-62m) -0.039, +89
GaAg6 (R-3m) 0.010, +92
Ga7Cu10 (C2/m) -0.146, +92
GaAg4 (I4/m) -0.023, +92
Cs2AgCl3 (Pnma) -1.671, +97
Na3AgCl4 (I4/mmm) -1.666, +97
Cs2GaAgCl6 (Fm-3m) -1.558, +98
Li5AgCl6 (C2/m) -1.782, +98
NaGaCl4 (P212121) -1.576, +98
Li3CuCl4 (R3m) -1.680, +101
Ga3Cu5 (Cmcm) -0.113, +104
NaGaCl4 (P21/c) -1.570, +104
NaGaCl4 (Pnma) -1.570, +105
NaGaCl3 (P21/m) -1.545, +106
GaAg3 (R3) -0.034, +110
Li4AgCl5 (P3m1) -1.730, +110
Na3GaCl6 (P-31c) -1.714, +112
Ga5Ag13 (P1) -0.046, +114
CsGa2AgCl8 (P-3) -1.391, +116
LiCu19 (P-1) 0.000, +118
Cs5AgCl6 (C2/m) -1.868, +118
Ga9Cu11 (P2/m) -0.139, +121
CsCuCl2 (Cmcm) -1.428, +122
NaGaCl3 (P21/c) -1.530, +122
Ga9Cu11 (C2/m) -0.138, +122
Li3AgCl4 (Pmn21) -1.658, +123
GaAg3 (P63/mmc) -0.021, +123
Li2CuCl3 (Imm2) -1.559, +124
GaAg3 (P-6m2) -0.019, +126
LiGaCl4 (P21/c) -1.556, +126
LiGaCl4 (I-4) -1.555, +128
Na6CuCl8 (Fm-3m) -1.753, +128
Ga2Cu3 (C2/m) -0.103, +128
Na2AgCl3 (Immm) -1.537, +129
Cs3CuCl4 (Pmn21) -1.748, +130
LiAg15 (P-6m2) -0.017, +130
LiGaCl4 (P212121) -1.552, +131
LiGa4Cu15 (P4/mmm) -0.102, +132
LiGaCl3 (Pnma) -1.528, +133
GaAg2 (P-62m) -0.059, +134
CsCuCl2 (P4/nmm) -1.413, +137
Ga3Ag8 (C2/m) -0.020, +138
Ga2Ag5 (C2/c) -0.026, +139
LiGaCl3 (P21/m) -1.522, +140
Li6CuCl8 (Fm-3m) -1.758, +142
LiGaCl4 (Pnma) -1.536, +147
LiCu15 (P4/mmm) 0.000, +147
CsLiCu2Cl4 (I222) -1.369, +148
CsGa3Cl8 (C2/m) -1.406, +149
GaAg2 (Cmc21) -0.043, +149
LiGaCu14 (Amm2) -0.034, +150
Na2CuCl3 (Pnma) -1.516, +150
CsAgCl2 (Cmcm) -1.398, +152
LiGaAg14 (Amm2) -0.032, +152
GaCu (C2/m) -0.136, +153
LiCu15 (P-6m2) 0.006, +154
Ga3Ag7 (C2/m) -0.019, +155
Cs3CuCl5 (I4/mcm) -1.711, +156
Li2AgCl3 (Fdd2) -1.525, +157
CsAgCl2 (P4/nmm) -1.392, +158
Ga6Cu6Ag (Immm) -0.106, +160
LiGa3Cu12 (P4/mmm) -0.095, +161
GaAg2 (Cmcm) -0.030, +162
CsCu2Cl3 (Cmcm) -1.168, +163
CsCu2Cl3 (P-1) -1.165, +166
LiCuCl2 (I-42d) -1.317, +169
CsCuCl2 (R-3m) -1.373, +177
Li2CuCl3 (Pnma) -1.505, +178
Cs2CuCl4 (Cmce) -1.584, +186
Na2AgCl3 (Pnma) -1.478, +189
Cs3Cu2Cl6 (I4/mmm) -1.498, +192
NaCuCl2 (R-3m) -1.279, +194
Cs2CuCl4 (Pnma) -1.576, +195
LiCu11 (C2/m) -0.001, +196
GaCu (Pnma) -0.085, +203
LiGa2Cu8 (C2/m) -0.108, +212
GaCuCl4 (I-4) -1.077, +212
Na6AgCl8 (Fm-3m) -1.669, +212
GaCuCl4 (P-42c) -1.076, +212
GaCuCl4 (Pna21) -1.075, +214
LiAgCl2 (I-42d) -1.269, +216
Ga3Ag5 (Pmm2) 0.000, +217
Cs2CuCl4 (I4/mmm) -1.554, +217
Ga5Ag7 (C2/m) -0.023, +218
LiAg8 (I4/mmm) -0.038, +224
Cs3Cu2Cl7 (Ccce) -1.471, +228
CsCu2AgCl4 (I222) -0.992, +230
Na3Ag5Cl8 (R-3m) -1.098, +230
Cs2NaCu2Cl6 (C2/m) -1.431, +232
GaAgCl4 (P21/c) -1.055, +234
Cs2Ag3Cl5 (Ibam) -1.182, +236
GaCl2 (Pnna) -1.147, +238
Ga3Cl7 (Pna21) -1.187, +238
Cs3Cu3Cl8 (C2/c) -1.341, +242
GaCl2 (R3c) -1.141, +243
Cs2Cu2Cl5 (Imma) -1.331, +245
GaCl2 (P-1) -1.140, +245
GaCl3 (P21/c) -1.240, +246
GaCl3 (C2/m) -1.237, +248
GaCl3 (P-1) -1.237, +248
GaCl2 (I41/a) -1.136, +248
Ga4Cu3 (C2/m) -0.081, +249
LiGa2Cu6 (C2/m) -0.141, +250
GaAgCl4 (P-42c) -1.037, +251
LiAg7 (Fm-3m) -0.042, +253
GaAg (Pmmn) -0.034, +255
NaAg12 (I4/mmm) 0.077, +255
LiCu8 (P-1) -0.001, +261
LiGa2Ag8 (C2/m) -0.058, +262
CsAg2Cl3 (Cmcm) -1.068, +263
LiGa6Cu6 (Immm) -0.185, +264
Cs6AgCl5 (C2/m) -1.789, +266
GaAg (P-6m2) -0.020, +269
Cs3Ag2Cl6 (I4/mmm) -1.419, +271
Li2Ag13 (P-1) -0.044, +271
Ga3Cu2 (C2/c) -0.074, +272
GaAg (Pnma) -0.016, +273
LiAg2Cl3 (Cmc21) -1.014, +274
GaAg (R-3m) -0.015, +274
Ga2Cu (P4/mmm) -0.110, +275
Ga3Cu2 (P-3m1) -0.072, +275
CsCuCl3 (P6122) -1.321, +276
Cs6Cl5 (C2/m) -1.967, +276
CsCuCl3 (C2/c) -1.319, +278
LiGa2Cu5 (P4/mmm) -0.160, +280
CsCuCl3 (C2221) -1.315, +282
LiGaCu6 (P-6m2) -0.085, +283
Ga2Cu (Fm-3m) -0.100, +285
Ga2Cu (I4/mcm) -0.100, +286
NaGa6Cu6 (Immm) -0.157, +288
NaAg8 (I4/mmm) 0.035, +293
LiCu7 (P-1) -0.002, +293
NaAg5Cl6 (C2/m) -0.793, +294
Na2Cu2Cl5 (Ima2) -1.215, +294
CuCl (F-43m) -0.595, +299
CuCl (P63mc) -0.595, +300
CuCl (R3m) -0.594, +300
CsCuCl3 (I4/mmm) -1.296, +301
LiGa2Ag6 (C2/m) -0.090, +301
Ga2Cl3 (P21/c) -1.000, +304
LiAg5Cl6 (C2/m) -0.787, +304
Na4AgCl6 (Cc) -1.514, +304
LiGaAg6 (C2/m) -0.063, +305
LiAg3Cl4 (I-42m) -0.881, +309
NaAg2Cl3 (Cc) -0.971, +310
Na4Ag3Cl8 (C2/m) -1.257, +314
LiAg6 (R-3m) -0.022, +316
Ga2CuCl8 (P21/c) -1.087, +319
Na2Ag17 (R-3m) 0.076, +320
Cs5AgCl4 (I4/mmm) -1.705, +322
NaGa4Ag8 (I4/mmm) -0.034, +322
NaAg7 (Fm-3m) 0.033, +323
CsCu6Cl8 (R-3) -0.804, +324
CsCu2Cl4 (I4/m) -1.067, +329
NaAg4Cl5 (P3m1) -0.796, +330
CsAg5Cl6 (C2/m) -0.782, +330
LiCu2Cl4 (C2/c) -1.028, +332
Cs5Cl4 (I4/m) -1.919, +332
NaAg3Cl4 (I-42m) -0.851, +333
LiAg4Cl5 (P3m1) -0.797, +334
LiAg5 (Cmmm) -0.059, +335
LiCu6 (R-3) -0.002, +336
LiGa8Cu6 (R-3) -0.128, +338
AgCl (Fm-3m) -0.553, +342
AgCl (P21/m) -0.553, +342
Na3Ag4Cl8 (C2/m) -1.074, +343
Ga7Cu3 (Im-3m) -0.061, +343
LiGa7Cu5 (Imm2) -0.150, +343
Cs2Ag2Cl5 (P4/mmm) -1.231, +345
LiGa2Cu4 (P1) -0.154, +349
NaGa7Cu5 (Imm2) -0.134, +355
CuCl (I4/m) -0.536, +358
Cs2AgCl4 (P4/mmm) -1.411, +360
Ga4CuAg (P4/mmm) -0.024, +361
Na3Ag2Cl6 (R-3m) -1.245, +362
Li2Ga3Cu7 (Fmmm) -0.176, +363
Li3Ag4Cl8 (C2/m) -1.061, +366
Cs2CuAgCl6 (I4/mmm) -1.230, +367
NaCuCl3 (P21/c) -1.168, +369
Cu13Cl15 (Cm) -0.587, +371
Na3Cu2Cl7 (Ccce) -1.250, +372
NaCuCl3 (P-1) -1.164, +373
CuAg3Cl4 (Pmn21) -0.520, +374
GaCl (C2/m) -0.804, +379
Cs3Ag2Cl7 (I4/mmm) -1.319, +380
GaCu2Cl6 (C2/c) -0.876, +380
CsCu4Cl7 (Pmn21) -0.880, +382
Li3Ag13 (Amm2) -0.061, +383
Ga2Ag (P4/mmm) 0.000, +385
Na4Cl3 (R-3m) -1.705, +386
LiCu2Cl4 (P-42m) -0.970, +390
LiCu5 (C2/m) -0.004, +390
CuAg4Cl5 (R3m) -0.503, +391
Ga3Cu (Immm) -0.041, +392
LiCuCl3 (P21/c) -1.152, +394
LiAg4 (I4/m) -0.075, +398
Li2Ga3Ag7 (Fmmm) -0.140, +398
AgCl (P63mc) -0.495, +399
Cs2AgCl4 (Pnma) -1.370, +401
Cs4Ag3Cl10 (I4/mmm) -1.267, +402
Cs3Ag4Cl9 (R-3m) -1.096, +402
Cs4AgCl3 (Pm-3m) -1.579, +403
Cs4Cl3 (R-3m) -1.859, +406
Cu16Cl19 (Cm) -0.562, +408
Na2Ag3Cl6 (C2/m) -0.984, +413
NaCu2Cl4 (P-42m) -0.938, +415
Cs4AgCl7 (C2/m) -1.499, +418
Ga2AgCl8 (P21/c) -0.987, +418
Cu3Cl4 (I-42m) -0.590, +432
Ga4Cu (Ibam) -0.030, +432
Na2Ag2Cl5 (Ima2) -1.074, +434
LiGa4Ag4 (I4/mmm) -0.085, +435
LiGaAg3 (C2/c) -0.154, +435
LiGa2Cu3 (C2/m) -0.147, +440
LiGaCu3 (P-1) -0.148, +440
CuAg6Cl8 (P-1) -0.513, +441
CsAgCl3 (I4/mmm) -1.155, +443
Li3Cu13 (Amm2) 0.004, +447
Ga5Cu (I4/mcm) -0.032, +449
NaAg5 (P6/mmm) 0.064, +451
Cu5Cl7 (P-1) -0.591, +452
CsAgCl3 (Pm-3m) -1.145, +452
Cs2CuCl5 (I4mm) -1.316, +457
Li2GaAg6 (P42/mnm) -0.130, +460
Li2Ag7 (P-62m) -0.063, +462
Cs3Cu2Cl8 (R-3m) -1.239, +466
CuAg4Cl6 (Cc) -0.509, +467
CsAg6Cl8 (R-3) -0.661, +467
LiCu4 (I4/m) 0.000, +472
Ag7Cl8 (Fm-3m) -0.480, +474
NaGa2Ag4 (P42/mnm) -0.022, +474
GaAg2Cl6 (C2/c) -0.776, +480
CuAg2Cl4 (I-42m) -0.539, +483
Cu2Ag2Cl5 (C2/m) -0.508, +486
Cu2AgCl4 (P-42m) -0.531, +491
LiGa4Cu2 (P4/mmm) -0.175, +493
LiAg3 (I4/mmm) -0.095, +496
LiAg4Cl6 (Cc) -0.693, +497
Li2Ga3Cu5 (C2/c) -0.146, +500
LiAg3 (P63/mmc) -0.089, +502
LiAg3 (Pm-3m) -0.087, +504
Li2GaCu6 (C2/m) -0.080, +510
Cu4AgCl7 (Cmcm) -0.532, +511
CsCu4Cl8 (P-31m) -0.790, +512
Ag5Cl6 (C2/m) -0.461, +514
LiGa2Cu2 (C2/c) -0.189, +515
LiAg2Cl4 (Imma) -0.845, +515
NaAg2Cl4 (Imma) -0.836, +517
Li3Ag3Cl8 (R-3m) -1.010, +518
Li2Ga2Cu5 (C2/m) -0.134, +520
Na3Ag3Cl8 (R-3m) -0.993, +526
Cu2Cl3 (Imm2) -0.547, +526
LiGaAg2 (Fm-3m) -0.206, +530
Cu3Ag2Cl8 (C2/m) -0.570, +530
Cu2Cl3 (R-3c) -0.541, +532
LiGaCu2 (Fm-3m) -0.203, +533
Li2GaAg5 (Pbam) -0.129, +535
Li2Ga3Cu4 (C2/m) -0.182, +536
GaAgCl5 (C2/c) -0.818, +542
CsAg5Cl8 (P-1) -0.664, +545
Li3Ag8 (C2/m) -0.100, +545
LiGa6Cu2 (P-3m1) -0.101, +547
Li2Ga3Ag4 (C2/m) -0.169, +549
Cs2Cu2Cl7 (Cmmm) -1.060, +555
GaCl4 (P-1) -0.991, +555
NaGa3Cu2 (Cmcm) -0.119, +556
Na2Ag7 (R-3m) 0.041, +556
CsAg4Cl7 (Immm) -0.705, +556
LiGa2Ag2 (C2/m) -0.147, +557
NaGa4Cu2 (Pnma) -0.104, +557
CuAgCl3 (C2/c) -0.513, +560
Cs2AgCl5 (I4mm) -1.210, +563
CuAg5Cl8 (I-4) -0.459, +563
Ag4Cl5 (P-1) -0.429, +564
CuCl2 (C2/m) -0.626, +566
NaAgCl3 (P21/c) -0.968, +569
Na4Cu3Cl12 (Im-3) -1.047, +571
Li2Ag5 (C2/m) -0.102, +574
CsGa2Ag3 (Pnma) -0.055, +574
Ga (Cmce) 0.000, +578
NaAg5Cl8 (I-4) -0.604, +583
Li3Ga2Ag6 (P-1) -0.167, +583
LiAg5Cl8 (I-4) -0.607, +583

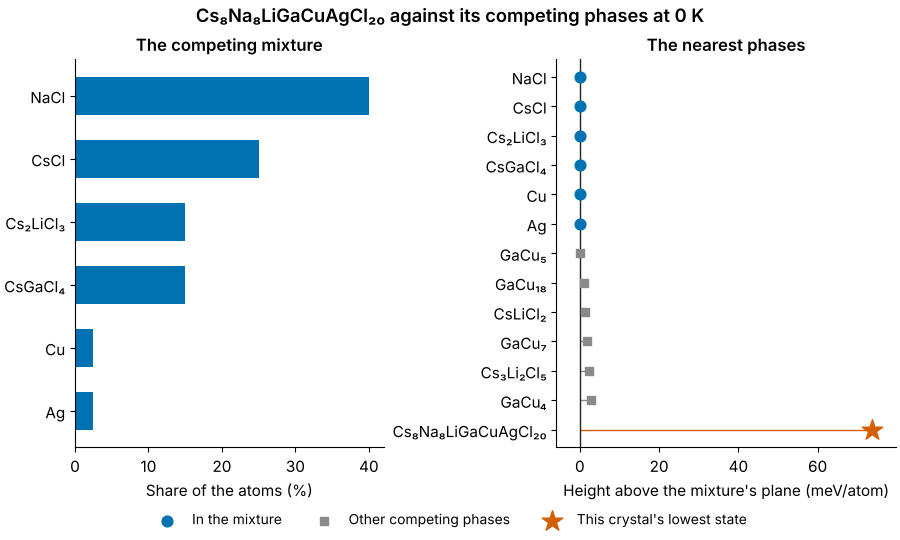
At 0 K the lowest state of Cs8Na8LiGaCuAgCl20 lies 73.8 meV/atom above the lowest mixture of the competing phases that were tried, which by shares of the atoms is 40% NaCl, 25% CsCl, 15% Cs2LiCl3, 15% CsGaCl4, 2.5% Cu and 2.5% Ag. On the right, the lowest form of each nearby phase is set against a plane through the mixture's energies. With fewer phases than elements that plane isn't unique, so the other phases' heights depend on its choice.

## The polymorphs against temperature

A polymorph is one ordered structure, or one framework with all its orderings, and states of nearly the same structure count as one. Its free energy is its static energy, with the free energy of its own orderings if it has any, plus harmonic vibrations, which for a framework are interpolated between those of up to three orderings. The symmetry copies of a framework's lowest ordering don't count as entropy in it, though some may remain where its symmetry wasn't found. Polymorphs don't mix: at each temperature the crystal takes the one of lowest free energy. The harmonic estimate flatters floppy frameworks, above all when hot, and knows nothing of melting. Orderings are worked out for only a few frameworks at most, so any other polymorph has no entropy of mixing, and its free energy is an upper bound.

The polymorphs in order of free energy at 300 K, with the space group (at a tolerance of its own, so it can differ from the other tables') and the volume in Å³/atom of the lowest state, and the energy in meV per atom above the products: static, and then the free energy at 100, 300, 600 and 900 K:
F2, P1, 29.14: +73.8; +71.3, +67.0, +60.6, +54.6 (orderings of one framework, which takes in F1)
F3, P1, 28.89: +77.7; +74.3, +67.8, +57.5, +47.5 (orderings of one framework)
S250, P1, 29.71: +81.9; +79.0, +74.3, +67.7, +62.0
S353, P1, 29.95: +83.4; +80.4, +75.5, +68.6, +62.6
S227, P1, 27.81: +81.6; +79.1, +76.2, +72.0, +68.8
S383, P1, 29.52: +83.9; +81.2, +76.6, +70.2, +64.8
S423, P1, 29.08: +84.7; +81.8, +77.1, +70.5, +64.8
S507, P1, 29.95: +86.2; +83.1, +78.0, +70.8, +64.5
S493, P1, 28.94: +86.0; +82.7, +78.1, +71.5, +65.8
S425, P1, 27.79: +84.7; +81.8, +78.2, +73.1, +68.8
S441, P1, 27.89: +85.0; +82.2, +78.3, +72.7, +68.0
S445, P1, 27.87: +85.1; +82.3, +78.5, +73.1, +68.7
S431, P1, 27.82: +84.8; +82.1, +78.8, +73.9, +70.0
S426, P1, 27.83: +84.7; +82.1, +78.9, +74.3, +70.6
S501, P1, 29.45: +86.1; +83.3, +78.9, +72.8, +67.6
S549, P1, 29.49: +87.0; +83.9, +79.0, +72.1, +66.1
S412, P1, 27.77: +84.6; +82.0, +79.0, +74.8, +71.4
S567, P1, 29.85: +87.3; +84.3, +79.6, +72.9, +67.2
S600, P1, 29.31: +87.7; +84.5, +80.2, +73.5, +67.8 (its lowest state is S585; vibrations borrowed from the most alike state)
S839, P1, 29.96: +91.9; +89.3, +85.5, +80.1, +75.6 (vibrations borrowed from the most alike state)
S2202, P1, 29.74: +106.7; +103.3, +98.8, +92.2, +86.5 (vibrations borrowed from the most alike state)

Would Cs8Na8LiGaCuAgCl20 split into other compounds? At each temperature in K, its lowest polymorph, that polymorph's free energy in meV per atom above the products', so that it splits where this is positive, and the reaction:
0 (static): S1, +73.8; Cs8Na8LiGaCuAgCl20 → 8 NaCl + 5 CsCl + Cu + Ag + Cs2LiCl3 + CsGaCl4
100: F2, +71.3; Cs8Na8LiGaCuAgCl20 → Cs2LiCl3 + 8 NaCl + 5 CsCl + Cu + Ag + CsGaCl4
200: F2, +69.3; Cs8Na8LiGaCuAgCl20 → Cs2LiCl3 + 8 NaCl + 5 CsCl + Cu + Ag + CsGaCl4
300: F2, +67.0; Cs8Na8LiGaCuAgCl20 → Cs2LiCl3 + 8 NaCl + 5 CsCl + Cu + Ag + CsGaCl4
450: F3, +62.4; Cs8Na8LiGaCuAgCl20 → 8 NaCl + 4 CsCl + Cu + Ag + CsGaCl4 + Cs3LiCl4
600: F3, +57.5; Cs8Na8LiGaCuAgCl20 → 8 NaCl + Cu + Ag + CsGaCl4 + Cs3LiCl4 + 4 CsCl
750: F3, +52.7; Cs8Na8LiGaCuAgCl20 → 8 NaCl + Cu + Ag + CsGaCl4 + Cs3LiCl4 + 4 CsCl
900: F3, +47.5; Cs8Na8LiGaCuAgCl20 → 8 NaCl + Cu + Ag + CsGaCl4 + Cs3LiCl4 + 4 CsCl

In this potential, at 100, 200 and 300 K Cs8Na8LiGaCuAgCl20 is unstable, and would split into Ag, Cs2LiCl3, CsCl, CsGaCl4, Cu and NaCl; at 450, 600, 750 and 900 K it is unstable, and would split into Ag, Cs3LiCl4, CsCl, CsGaCl4, Cu and NaCl. The products are the lowest mixture of the competing phases at each temperature, as ordered harmonic solids or ideal gases at 1 bar. There are no liquids, so a temperature at which a gas appears is rough. They form no solid solutions, which flatters a hot crystal. Nothing here says how fast it would split. Among the products at 0 K, CsGaCl4 came from a known structure with an element swapped. CsGaCl4 had over 1% of imaginary modes in a small supercell, which were counted as real, so the products' free energy is rough.

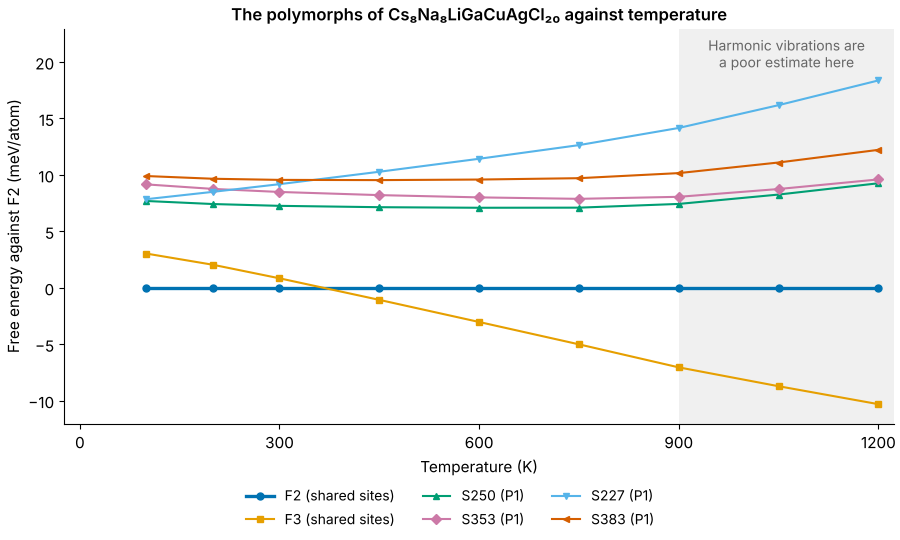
The free energies of the 6 polymorphs that come nearest to the lowest at some temperature up to 900 K, each with harmonic vibrations and any orderings of its own. The lowest is F2 from 100 to 300 K and F3 from 450 to 900 K. The next is F3 at 300 K, 0.8 meV/atom higher, and F2 at 900 K, 7.1 meV/atom higher.

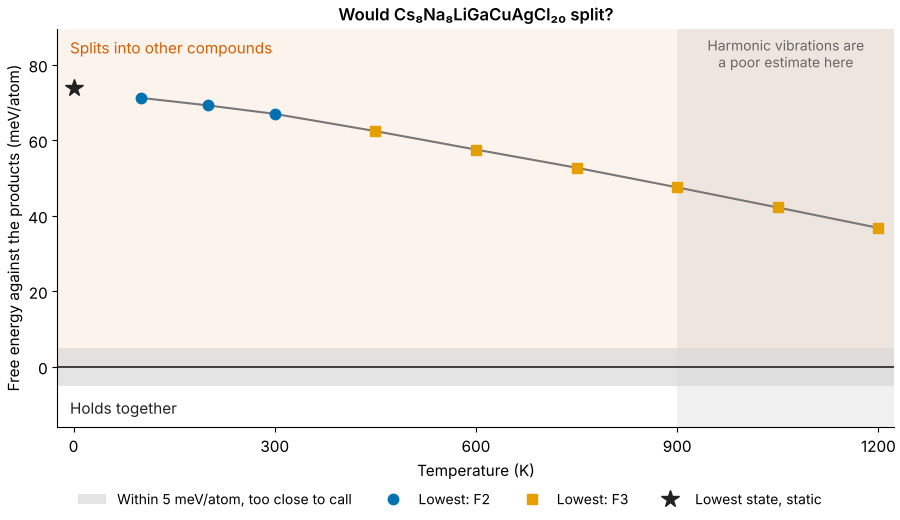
The free energy of the lowest polymorph against the lowest products at each temperature, in the learned potential with harmonic vibrations on both sides. It lies at +67.0 meV/atom at 300 K and +47.5 at 900 K. The products are Ag, Cs2LiCl3, CsCl, CsGaCl4, Cu and NaCl at 300 K, and Ag, Cs3LiCl4, CsCl, CsGaCl4, Cu and NaCl at 900 K. By 1200 K they are Ag, Cs3LiCl4, CsCl, Cu, NaCl and GaCl3 gas. They form no solid solutions, and nothing is allowed to melt.
